# The electronic properties of each polymorph of Co12PbO19

The nominal charges in Co12PbO19 are Co +3, Pb +2 and O -2. A search with a learned interatomic potential found its low states, of which a few were chosen to stand for the rest. The states were relaxed in DFT (VASP 6.6.1, r²SCAN+rVV10, PAW, a cutoff of 600 eV, no spin-orbit coupling and no U), keeping their symmetry. They were picked by the potential's energies, as the lowest states of the close polymorphs and of some unlike ones, so some low states are left out. The relaxations used a coarser k-mesh than the final energies and bands. Spins started parallel, so other magnetic orders weren't tried here. A structure is given by its space group, its conventional cell in Å and degrees, and one atom of each site, with its Wyckoff position and fractional coordinates. Wave vectors and meshes refer to the primitive cell that was calculated, which isn't always the one printed. An atom's neighbours are those within 1.2 times the distance of its nearest, with each distance scaled by the two atoms' covalent radii, and any within the sum of those radii.

The states, with their space group (at a looser tolerance than in the listed structures), their energy in meV per atom above the lowest in DFT and in the learned potential, their volume in Å³/atom, and their r²SCAN+rVV10 gap in eV:
S1 (an ordered state), R3m: 0.0, 0.0, 9.28, metal, not fully relaxed, spin-polarised
S3 (an ordered state), Cm: +3.7, +2.1, 9.46, metal, not fully relaxed, spin-polarised
S2 (an ordered state), P3m1: +4.4, +0.3, 9.51, metal, spin-polarised
S5 (an ordered state), Cm: +6.3, +3.9, 9.50, metal, not fully relaxed, spin-polarised
S6 (an ordered state), P1: +7.0, +5.6, 9.42, metal, not fully relaxed, spin-polarised
S8 (an ordered state), Cm: +8.5, +7.0, 9.45, metal, not fully relaxed, spin-polarised
S7 (an ordered state), Cm: +10.3, +6.5, 9.31, metal, not fully relaxed, spin-polarised
S4 (an ordered state), Cm: +22.2, +2.5, 9.50, metal, not fully relaxed, spin-polarised

The polymorphs in DFT, with the static energy of the lowest state calculated for each, in meV per atom above the lowest of all and then against the competing mixture:
S1: 0.0, +19.8
S3: +3.7, +23.5
S2: +4.4, +24.2
S5: +6.3, +26.1
S6: +7.0, +26.8
S8: +8.5, +28.2
S7: +10.3, +30.1
S4: +22.2, +42.0
In static DFT Co12PbO19 lies 19.8 meV/atom above Co2O3 and PbO, which are DFT's lowest mixture of the solids that the potential put in a mixture at any temperature. With the potential's free energies shifted by DFT, the lowest polymorph with DFT and its free energy above the products in meV per atom are S1 at +11.9 at 100 K, S1 at +8.6 at 300 K, S2 at +3.6 at 450 K, S2 at -1.7 at 600 K and S2 at +3.5 at 900 K. On that basis, at 100 and 300 K Co12PbO19 is unstable, and would split into Co2O3 and PbO; at 450 K it is within 5 meV/atom of Co2O3 and PbO, which is taken as too close to call; at 600 K it is within 5 meV/atom of Co2O3, Co3O4 and Pb3O4, which is taken as too close to call; at 900 K it is within 5 meV/atom of Co3O4, PbO and O2 gas, which is taken as too close to call.

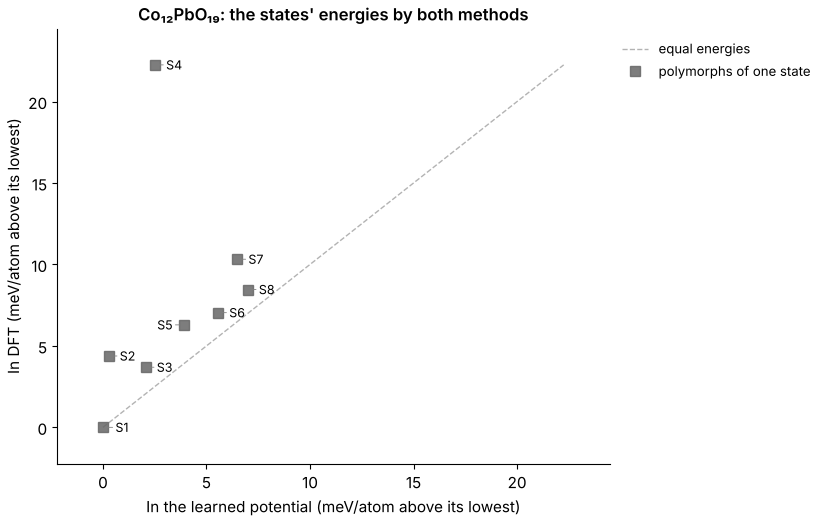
The static energies of the 8 states calculated in r²SCAN+rVV10 against the learned potential's, by polymorph. Both put S1 lowest. After a common shift the two differ by 6.0 meV/atom, as a root mean square.

## Each polymorph's properties

The polymorphs' properties are for static structures, with no thermal expansion and no shift of the gap by vibrations.

Polymorph S1, which is taken as one ordered structure:
volume: 9.28 Å³/atom
share that is metallic: 1.00
r²SCAN+rVV10 gap: 0.000 eV
net moment: 0.227 μB/atom
density of states at the Fermi level: 0.359 per eV and atom

Polymorph S3, which is taken as one ordered structure:
volume: 9.46 Å³/atom
share that is metallic: 1.00
r²SCAN+rVV10 gap: 0.000 eV
net moment: 0.345 μB/atom
density of states at the Fermi level: 0.279 per eV and atom

Polymorph S2, which is taken as one ordered structure:
volume: 9.51 Å³/atom
share that is metallic: 1.00
r²SCAN+rVV10 gap: 0.000 eV
net moment: 0.370 μB/atom
density of states at the Fermi level: 0.492 per eV and atom

Polymorph S5, which is taken as one ordered structure:
volume: 9.50 Å³/atom
share that is metallic: 1.00
r²SCAN+rVV10 gap: 0.000 eV
net moment: 0.246 μB/atom
density of states at the Fermi level: 0.395 per eV and atom

Polymorph S6, which is taken as one ordered structure:
volume: 9.42 Å³/atom
share that is metallic: 1.00
r²SCAN+rVV10 gap: 0.000 eV
net moment: 0.344 μB/atom
density of states at the Fermi level: 0.272 per eV and atom

Polymorph S8, which is taken as one ordered structure:
volume: 9.45 Å³/atom
share that is metallic: 1.00
r²SCAN+rVV10 gap: 0.000 eV
net moment: 0.313 μB/atom
density of states at the Fermi level: 0.301 per eV and atom

Polymorph S7, which is taken as one ordered structure:
volume: 9.31 Å³/atom
share that is metallic: 1.00
r²SCAN+rVV10 gap: 0.000 eV
net moment: 0.274 μB/atom
density of states at the Fermi level: 0.350 per eV and atom

Polymorph S4, which is taken as one ordered structure:
volume: 9.50 Å³/atom
share that is metallic: 1.00
r²SCAN+rVV10 gap: 0.000 eV
net moment: 0.293 μB/atom
density of states at the Fermi level: 0.390 per eV and atom

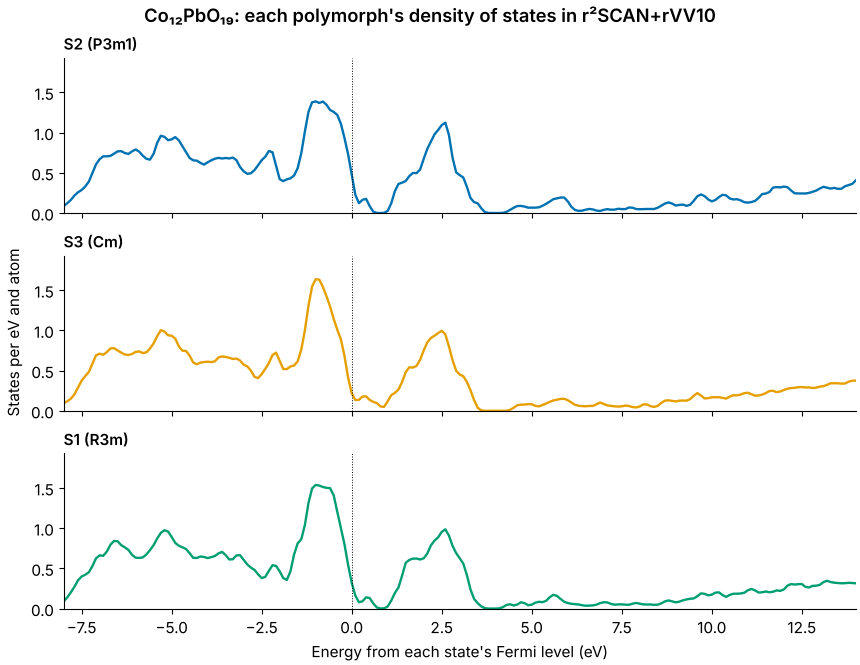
The density of states of S2, S3 and S1, the lowest 3 polymorphs in the potential at 300 K that have DFT. Each state's Fermi level is put at 0, and each is smeared by 0.1 eV.
